# Raman spectra of a single crystal: Dy3V3Pb2F32, polymorph S1

The nominal charges in Dy3V3Pb2F32 are Dy +3, V +5, Pb +4 and F -1.

The modes are from r²SCAN+rVV10, and the response to a field from r²SCAN, in our DFT code. The log of the vibrations tells of the 4f electrons.

A single crystal shows a mode's Raman tensor entry by entry. With the laser polarised along i and the analyser along j, a line's area goes as the square of the entry ij, summed over a degenerate mode's partners, times (ν₀ − ν)⁴ (n + 1)/ν, as in a powder. The tensors are those calculated for the Raman spectrum, in the Cartesian axes of the relaxed cell, and are printed in its log.

The largest area is that of the mode at 809 cm⁻¹ (A) in the geometry zz, where the squared entry is 7.1733 Å⁴/amu. With that as 100, at 532 nm and 300 K, the areas are:

| cm⁻¹ | Symmetry | xx | yy | zz | yz | xz | xy |
| --- | --- | --- | --- | --- | --- | --- | --- |
| 36.6 | A | 0.3 | 0.4 | 0.5 | 16.3 | 1.6 | 2.2 |
| 43.1 | A | 0.0 | 2.2 | 1.7 | 0.0 | 3.7 | 0.5 |
| 48.2 | A | 0.7 | 0.4 | 0.2 | 0.5 | 6.4 | 0.2 |
| 54.6 | A | 0.2 | 3.9 | 7.9 | 0.6 | 0.4 | 0.4 |
| 60.9 | A | 1.2 | 0.3 | 12.8 | 1.0 | 0.0 | 1.4 |
| 65.2 | A | 4.9 | 10.7 | 30.4 | 1.2 | 0.3 | 0.1 |
| 70.1 | A | 1.0 | 2.6 | 0.3 | 0.0 | 0.4 | 1.0 |
| 72.3 | A | 4.0 | 3.2 | 29.1 | 0.0 | 0.3 | 0.5 |
| 78.3 | A | 7.1 | 11.0 | 2.9 | 2.2 | 0.0 | 0.1 |
| 81.2 | A | 0.3 | 0.1 | 15.6 | 0.4 | 0.9 | 0.1 |
| 84.1 | A | 1.4 | 2.8 | 14.6 | 0.7 | 0.3 | 0.2 |
| 88.1 | A | 0.1 | 4.8 | 7.7 | 0.9 | 0.4 | 0.2 |
| 91.3 | A | 0.8 | 0.2 | 0.8 | 1.5 | 0.5 | 0.1 |
| 92.6 | A | 0.5 | 0.7 | 0.9 | 0.0 | 1.6 | 0.0 |
| 96.2 | A | 0.5 | 0.0 | 5.2 | 1.4 | 0.0 | 0.1 |
| 97.7 | A | 2.4 | 3.8 | 0.0 | 0.1 | 0.0 | 0.0 |
| 101.3 | A | 3.6 | 6.3 | 0.8 | 0.4 | 0.1 | 0.2 |
| 103.1 | A | 2.4 | 1.0 | 1.4 | 3.5 | 0.1 | 0.0 |
| 106.1 | A | 7.4 | 0.5 | 1.5 | 0.0 | 0.0 | 0.3 |
| 107.1 | A | 0.5 | 7.4 | 0.6 | 0.5 | 0.2 | 0.0 |
| 111.0 | A | 0.0 | 3.6 | 0.0 | 0.1 | 0.0 | 0.0 |
| 115.2 | A | 1.2 | 0.4 | 0.1 | 0.6 | 0.1 | 0.9 |
| 120.3 | A | 2.8 | 0.8 | 10.4 | 0.7 | 0.0 | 0.3 |
| 121.9 | A | 1.8 | 7.9 | 1.9 | 0.7 | 0.0 | 0.0 |
| 127.5 | A | 1.8 | 3.3 | 0.5 | 0.5 | 0.2 | 0.0 |
| 129.3 | A | 8.0 | 0.7 | 0.2 | 4.0 | 0.5 | 0.5 |
| 131.4 | A | 1.8 | 4.1 | 0.0 | 1.8 | 0.1 | 0.2 |
| 134.4 | A | 3.0 | 0.2 | 1.2 | 0.4 | 0.3 | 0.4 |
| 135.9 | A | 0.8 | 2.7 | 1.4 | 0.2 | 0.5 | 0.4 |
| 144.9 | A | 0.0 | 2.3 | 2.6 | 0.4 | 1.5 | 0.0 |
| 146.2 | A | 1.4 | 0.0 | 0.8 | 0.9 | 0.0 | 0.6 |
| 148.7 | A | 1.4 | 2.1 | 1.9 | 0.9 | 1.9 | 0.6 |
| 151.5 | A | 7.7 | 2.5 | 0.5 | 0.7 | 0.3 | 0.0 |
| 153.0 | A | 0.2 | 0.3 | 0.2 | 2.1 | 0.9 | 0.0 |
| 162.0 | A | 2.5 | 0.2 | 0.1 | 0.0 | 0.1 | 0.0 |
| 168.0 | A | 1.3 | 0.2 | 1.7 | 0.0 | 0.1 | 0.8 |
| 171.6 | A | 0.4 | 3.2 | 0.6 | 0.5 | 0.7 | 1.1 |
| 173.5 | A | 0.1 | 4.0 | 0.4 | 2.1 | 0.0 | 0.2 |
| 175.7 | A | 2.2 | 6.2 | 22.6 | 0.0 | 0.1 | 4.5 |
| 179.9 | A | 7.4 | 6.5 | 0.2 | 0.7 | 0.4 | 0.1 |
| 187.1 | A | 0.1 | 2.4 | 9.6 | 10.9 | 0.1 | 0.0 |
| 188.5 | A | 0.7 | 0.1 | 12.2 | 1.4 | 0.1 | 0.0 |
| 199.3 | A | 0.0 | 2.3 | 0.8 | 1.6 | 8.9 | 4.9 |
| 201.0 | A | 2.6 | 0.0 | 2.3 | 1.6 | 0.0 | 1.5 |
| 203.7 | A | 3.4 | 2.3 | 2.5 | 0.1 | 1.1 | 0.2 |
| 209.2 | A | 20.6 | 1.7 | 6.8 | 4.0 | 2.9 | 0.0 |
| 213.8 | A | 1.9 | 3.1 | 0.6 | 0.0 | 0.1 | 5.3 |
| 215.8 | A | 3.0 | 0.0 | 0.0 | 3.1 | 0.5 | 1.4 |
| 218.3 | A | 1.9 | 1.0 | 0.3 | 0.2 | 2.4 | 4.2 |
| 220.9 | A | 1.7 | 7.2 | 1.8 | 0.7 | 0.0 | 1.4 |
| 225.1 | A | 8.8 | 0.0 | 2.5 | 0.5 | 0.1 | 3.1 |
| 228.8 | A | 6.9 | 0.8 | 4.7 | 2.2 | 2.8 | 1.3 |
| 233.9 | A | 3.4 | 11.4 | 20.2 | 0.9 | 0.0 | 0.2 |
| 237.2 | A | 0.4 | 3.6 | 8.7 | 0.4 | 0.2 | 0.0 |
| 243.6 | A | 0.0 | 0.7 | 8.5 | 2.7 | 0.0 | 0.7 |
| 246.3 | A | 0.3 | 0.2 | 9.0 | 5.1 | 5.6 | 0.0 |
| 254.7 | A | 0.8 | 0.0 | 0.9 | 2.3 | 2.2 | 0.6 |
| 258.8 | A | 0.0 | 0.6 | 5.2 | 1.5 | 0.1 | 1.8 |
| 260.3 | A | 1.2 | 0.0 | 0.2 | 1.9 | 3.0 | 1.4 |
| 266.4 | A | 1.5 | 1.2 | 0.0 | 0.9 | 0.4 | 2.4 |
| 275.9 | A | 0.0 | 0.4 | 1.5 | 0.0 | 2.1 | 0.2 |
| 279.8 | A | 8.0 | 0.7 | 3.0 | 3.3 | 0.8 | 1.4 |
| 285.4 | A | 0.4 | 0.3 | 2.5 | 0.2 | 0.0 | 0.4 |
| 291.3 | A | 0.4 | 0.7 | 0.6 | 0.0 | 0.5 | 0.3 |
| 296.0 | A | 0.8 | 1.0 | 7.3 | 0.5 | 0.1 | 0.2 |
| 298.5 | A | 8.4 | 0.1 | 5.4 | 0.1 | 1.9 | 0.1 |
| 301.5 | A | 3.7 | 4.6 | 0.2 | 0.4 | 1.1 | 2.0 |
| 304.2 | A | 0.0 | 0.3 | 1.4 | 0.3 | 0.7 | 10.3 |
| 305.2 | A | 1.8 | 0.3 | 0.1 | 0.5 | 0.1 | 1.9 |
| 309.3 | A | 2.0 | 16.3 | 10.6 | 3.1 | 3.4 | 3.7 |
| 314.1 | A | 1.0 | 0.0 | 0.9 | 2.6 | 0.0 | 0.0 |
| 317.6 | A | 5.4 | 18.4 | 0.3 | 4.7 | 0.1 | 3.9 |
| 319.6 | A | 16.5 | 2.7 | 8.8 | 5.5 | 24.2 | 0.6 |
| 323.1 | A | 0.5 | 4.1 | 8.1 | 1.2 | 0.0 | 0.3 |
| 323.1 | A | 0.9 | 2.5 | 9.8 | 12.4 | 0.0 | 4.2 |
| 328.8 | A | 0.8 | 8.9 | 9.2 | 0.7 | 3.6 | 3.9 |
| 333.0 | A | 11.8 | 13.0 | 11.8 | 2.2 | 2.4 | 0.7 |
| 333.8 | A | 3.8 | 2.8 | 0.3 | 17.1 | 5.5 | 0.1 |
| 341.2 | A | 8.2 | 1.1 | 1.9 | 16.2 | 11.1 | 14.6 |
| 343.8 | A | 36.4 | 10.5 | 1.8 | 3.5 | 0.0 | 0.1 |
| 347.9 | A | 4.9 | 13.7 | 11.5 | 0.0 | 0.1 | 0.3 |
| 350.6 | A | 3.6 | 1.9 | 0.5 | 6.6 | 0.5 | 0.3 |
| 351.6 | A | 2.2 | 1.3 | 1.0 | 1.8 | 2.6 | 2.9 |
| 353.3 | A | 29.1 | 38.6 | 0.4 | 20.5 | 3.3 | 9.1 |
| 357.6 | A | 5.3 | 1.8 | 19.0 | 26.2 | 3.7 | 0.8 |
| 373.6 | A | 0.1 | 0.1 | 0.4 | 0.4 | 1.5 | 0.3 |
| 388.3 | A | 0.0 | 7.1 | 12.0 | 0.9 | 4.1 | 0.2 |
| 404.8 | A | 0.5 | 0.4 | 0.0 | 0.2 | 0.0 | 2.4 |
| 411.4 | A | 0.4 | 1.5 | 1.3 | 0.4 | 0.2 | 0.1 |
| 421.7 | A | 8.7 | 1.1 | 1.9 | 0.9 | 0.9 | 2.0 |
| 429.2 | A | 3.0 | 0.0 | 3.6 | 2.0 | 0.5 | 0.3 |
| 431.1 | A | 10.5 | 16.1 | 16.5 | 0.4 | 0.2 | 0.0 |
| 441.5 | A | 0.1 | 0.7 | 0.1 | 1.7 | 1.9 | 0.0 |
| 450.5 | A | 0.2 | 2.9 | 4.5 | 0.0 | 0.1 | 2.7 |
| 462.3 | A | 0.0 | 0.3 | 0.3 | 0.9 | 4.3 | 0.0 |
| 469.0 | A | 11.4 | 0.5 | 2.4 | 0.0 | 0.2 | 6.1 |
| 476.4 | A | 8.0 | 12.0 | 5.8 | 1.1 | 0.1 | 5.1 |
| 481.4 | A | 1.0 | 8.3 | 0.0 | 0.5 | 1.4 | 0.1 |
| 497.5 | A | 10.2 | 3.1 | 0.2 | 0.2 | 0.4 | 0.9 |
| 499.4 | A | 0.2 | 0.0 | 0.1 | 0.0 | 2.2 | 0.0 |
| 510.6 | A | 0.3 | 10.1 | 10.3 | 0.4 | 0.5 | 0.6 |
| 546.1 | A | 0.2 | 5.8 | 1.7 | 0.5 | 1.2 | 0.7 |
| 561.0 | A | 74.2 | 53.4 | 36.0 | 0.6 | 0.1 | 0.6 |
| 573.0 | A | 50.7 | 98.1 | 93.6 | 0.1 | 0.3 | 0.5 |
| 583.9 | A | 26.1 | 17.1 | 5.4 | 1.8 | 4.9 | 0.0 |
| 629.9 | A | 14.9 | 20.0 | 4.8 | 0.3 | 0.6 | 0.2 |
| 646.8 | A | 99.4 | 52.8 | 90.2 | 0.7 | 1.0 | 0.3 |
| 674.0 | A | 13.3 | 57.4 | 12.8 | 0.0 | 0.1 | 7.0 |
| 683.4 | A | 23.9 | 73.7 | 27.7 | 1.7 | 0.3 | 2.8 |
| 739.4 | A | 5.7 | 0.0 | 2.4 | 1.7 | 4.7 | 1.2 |
| 748.0 | A | 1.5 | 1.9 | 4.2 | 2.2 | 4.6 | 0.1 |
| 754.1 | A | 50.4 | 4.6 | 4.6 | 0.3 | 12.1 | 4.4 |
| 764.4 | A | 29.5 | 71.3 | 37.1 | 7.9 | 0.4 | 2.3 |
| 766.9 | A | 23.3 | 7.8 | 56.6 | 0.9 | 1.7 | 0.7 |
| 779.0 | A | 2.2 | 13.4 | 1.8 | 0.7 | 0.2 | 1.4 |
| 792.1 | A | 7.4 | 0.2 | 0.2 | 10.1 | 1.0 | 0.0 |
| 809.4 | A | 17.7 | 29.6 | 100.0 | 0.1 | 2.8 | 0.2 |

The polar modes' values are for transverse waves, and a geometry that makes a longitudinal or an oblique wave would shift them.

The Raman tensors are static ones, which hold for a laser well below the crystal's electronic transitions. On its k-mesh, r²SCAN+rVV10 gives 3.00 eV for both the gap and the smallest direct gap. The r²SCAN run for the field gives a gap of 3.00 eV on its own mesh. HSE06 gives 4.46 eV, on the mesh of its run in a field. The laser's 2.33 eV is 0.67 eV below the smallest calculated gap, where the approach to resonance can already strengthen some lines more than others.

These gaps are only a guide to where absorption starts, since semilocal functionals tend to make gaps too small, a k-mesh can miss the band edges, and excitons are left out. The modes' frequencies and symmetries don't depend on the laser, but the strengths are those of scattering far from resonance, and a spectrum measured with this laser may have different ones.

The 4f levels of Dy are in the core, so the gaps and the tensors leave out their transitions. Any that lie near or below the laser's energy could add resonance, luminescence or electronic Raman lines to a measured spectrum.

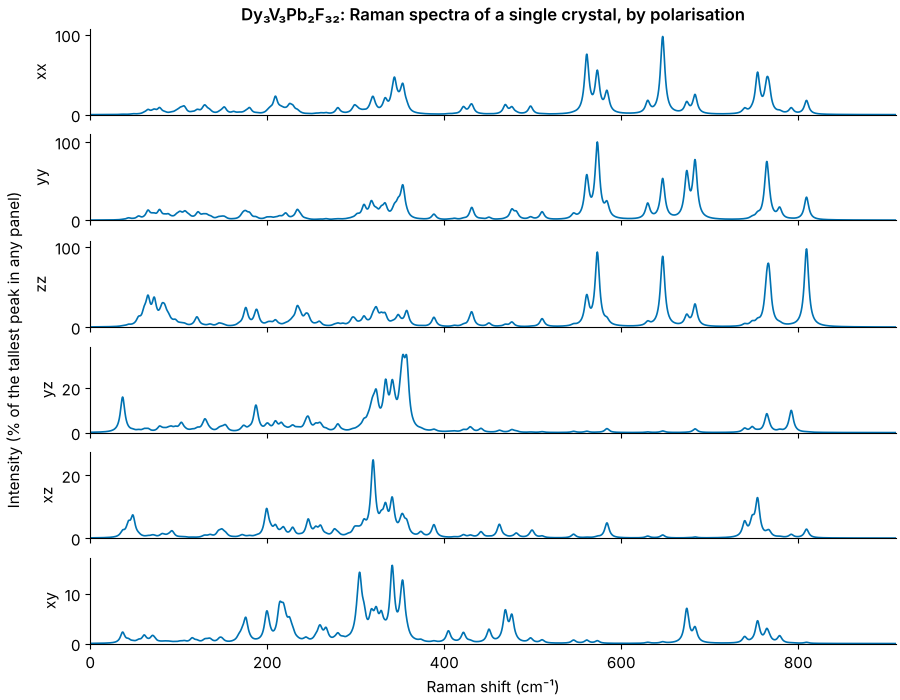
The Raman spectra of a single crystal of polymorph S1 of Dy3V3Pb2F32 at 532 nm and 300 K, with resonance left out. Each panel's two letters are the Cartesian axes along which the incoming and the scattered light are polarised, and each has its own scale. Lines are drawn 6 cm⁻¹ wide.
